# Field gradients at the nuclei: Pd2SCl6, polymorph S2

The nominal charges in Pd2SCl6 are Pd +4, S -2 and Cl -1.

A nucleus with a spin above 1/2 isn't spherical, so its energy depends on its direction in the gradient of the electric field at its site. That gradient is a traceless tensor, zero at a cubic site, and comes mostly from the atom's own p and d electrons close to the nucleus. It is therefore a sensitive mark of how a site is bonded. Its principal values are ordered so that |Vxx| ≤ |Vyy| ≤ |Vzz|, and it is described by Vzz and the asymmetry η = |Vxx − Vyy|/|Vzz|. The sign of Vzz means little where η is near 1.

VASP finds the tensor from the all-electron density that the PAW method rebuilds inside each atom. The structures are held as they were relaxed in r²SCAN+rVV10, and the dispersion term, which hardly touches the density, is left out here. Each run is made in r²SCAN and again in LAK, a meta-GGA of another design, and the difference is the error bar. Each functional has its own zero of total energy, so the two energies can't be compared. The bar shows how far a value hangs on the functional, and leaves out the error of the structure, vibrations and spin–orbit coupling. Like atoms' values are averaged. A gradient under 0.005×10²¹ V/m² is within the numerical noise, and gets no η or coupling.

The coupling C_Q = eQVzz/h sets the levels of H = h C_Q [3Iz² − I(I + 1) + η(Ix² − Iy²)]/(4I(2I − 1)), whose transitions in no magnetic field are the lines of quadrupole resonance. Nuclear constants, which are inputs: ³³S, spin 3/2, Q = -69.4 mb; ³⁵Cl, spin 3/2, Q = -81.7 mb.

Polymorph S2 has the space group P-1 and 18 atoms in its cell.

For reference, PdS2Cl6 and PdCl2 are relaxed in the same way and put through the same calculation. They made up the lowest mixture of competing phases at 0 K in the learned potential of the structure search. DFT may favour another mixture, so a sample that split could hold other phases, with other spectra.

Values at Pd are in VASP's tables but aren't used, since they hang on shells that this calculation treats poorly.

## Pd2SCl6, polymorph S2

Within 0.02 Å its space group is P-1, and its cell of 18 atoms has these vectors in Å, which fix x, y and z: a₁ = (7.3939, -0.0141, 0.0141); a₂ = (-0.8246, 7.7910, 0.0140); a₃ = (-1.2153, -3.9512, 7.7130). Each atom's number in VASP's tables for this cell (a supercell has its own), its site and its fractional coordinates are:

```
  1 S1    0.33829 0.20567 0.30625
  2 S1    0.66171 0.79433 0.69375
  3 Cl1   0.90048 0.71835 0.61921
  4 Cl2   0.67828 0.04801 0.33259
  5 Cl3   0.71990 0.87751 0.95323
  6 Cl3   0.28010 0.12249 0.04677
  7 Cl4   0.24302 0.59441 0.89625
  8 Cl4   0.75698 0.40559 0.10375
  9 Cl2   0.32172 0.95199 0.66741
 10 Cl1   0.09952 0.28165 0.38079
 11 Cl5   0.44355 0.63089 0.27817
 12 Cl6   0.94675 0.20219 0.75929
 13 Cl5   0.55645 0.36911 0.72183
 14 Cl6   0.05325 0.79781 0.24071
 15 Pd1   0.63082 0.07461 0.70147
 16 Pd1   0.36918 0.92539 0.29853
 17 Pd2   0.00000 0.50000 0.00000
 18 Pd3   0.50000 0.50000 0.00000
```

| Site | Atoms in the cell | Neighbours (within 1.2 times either atom's nearest, as they are or scaled by covalent radii, with no atom but hydrogen between; a cation among anions lists only those) |
| --- | --- | --- |
| S1 | 2 | 2 Cl at 2.02–2.04 Å; 1 Pd at 2.20 Å |
| Cl1 | 2 | 1 S at 2.02 Å |
| Cl2 | 2 | 1 Pd at 2.31 Å |
| Cl3 | 2 | 1 S at 2.04 Å |
| Cl4 | 2 | 2 Pd at 2.31–2.32 Å |
| Cl5 | 2 | 2 Pd at 2.32–2.37 Å |
| Cl6 | 2 | 2 Pd at 2.31–2.33 Å |
| Pd1 | 2 | 1 S at 2.20 Å; 3 Cl at 2.31–2.37 Å |
| Pd2 | 1 | 4 Cl at 2.31 Å |
| Pd3 | 1 | 4 Cl at 2.32–2.32 Å |

The main run is in r²SCAN, on a 3×4×3 mesh of k-points. Its settings, its last cycles and its gradients are:

```
ENCUT = 600
LASPH = True
EDIFF = 3.6e-06
ISMEAR = 0
SIGMA = 0.03
METAGGA = R2SCAN
LEFG = True

       N       E                     dE             d eps       ncg     rms          rms(c)
DAV:   6    -0.183878851412E+03    0.53576E-05   -0.21927E-04  6220   0.134E-01    0.451E-02
DAV:   7    -0.183878861703E+03   -0.10291E-04   -0.45947E-05  5670   0.620E-02    0.184E-02
DAV:   8    -0.183878862846E+03   -0.11433E-05   -0.50017E-06  2660   0.214E-02
   1 F= -.18387886E+03 E0= -.18387886E+03  d E =-.826851E-19

Electric field gradients (V/A^2)
---------------------------------------------------------------------
 ion       V_xx      V_yy      V_zz      V_xy      V_xz      V_yz
---------------------------------------------------------------------
   1     101.562  -220.342   118.780   -98.562   -84.560   -82.317
   2     101.562  -220.342   118.780   -98.562   -84.560   -82.317
   3     301.554  -182.373  -119.181   -97.104  -162.279    18.054
   4     168.584   -81.005   -87.579    97.798    20.487     2.827
   5    -176.507  -192.360   368.866    -2.063   -10.093  -113.037
   6    -176.507  -192.360   368.866    -2.063   -10.093  -113.037
   7     150.491   -26.031  -124.460    -0.398     8.270  -115.080
   8     150.491   -26.031  -124.460    -0.398     8.270  -115.080
   9     168.584   -81.005   -87.579    97.798    20.487     2.827
  10     301.554  -182.373  -119.181   -97.104  -162.279    18.054
  11    -117.744    36.141    81.603   -65.508  -100.987    -0.129
  12      49.034   -64.225    15.191    55.388    19.848   150.593
  13    -117.744    36.141    81.603   -65.508  -100.987    -0.129
  14      49.034   -64.225    15.191    55.388    19.848   150.593
  15      31.275    70.288  -101.563   -26.068     5.782    22.198
  16      31.275    70.288  -101.563   -26.068     5.782    22.198
  17      20.581   -22.796     2.215    76.078   -59.072    55.976
  18      37.298   -88.017    50.720   -89.480   -27.547   -53.844
```

For an error bar it is repeated in LAK, on a 3×4×3 mesh of k-points. Its settings, its last cycles and its gradients are:

```
ENCUT = 600
LASPH = True
EDIFF = 3.6e-06
ISMEAR = 0
SIGMA = 0.03
METAGGA = LAK
LEFG = True

       N       E                     dE             d eps       ncg     rms          rms(c)
DAV:   8     0.964067093776E+02   -0.10496E-04   -0.11228E-04  5492   0.592E-02    0.170E-02
DAV:   9     0.964067179438E+02    0.85663E-05   -0.64287E-06  2652   0.292E-02    0.866E-03
DAV:  10     0.964067192742E+02    0.13304E-05   -0.95067E-06  3172   0.210E-02
   1 F= 0.96406719E+02 E0= 0.96406719E+02  d E =-.181511E-70

Electric field gradients (V/A^2)
---------------------------------------------------------------------
 ion       V_xx      V_yy      V_zz      V_xy      V_xz      V_yz
---------------------------------------------------------------------
   1     101.008  -224.166   123.158   -99.500   -87.663   -83.161
   2     101.008  -224.166   123.158   -99.500   -87.663   -83.161
   3     303.218  -183.674  -119.544   -96.427  -162.751    17.534
   4     158.742   -73.748   -84.994    91.773    20.952     3.183
   5    -176.425  -192.888   369.313    -2.343    -8.909  -111.827
   6    -176.425  -192.888   369.313    -2.343    -8.909  -111.827
   7     141.266   -24.608  -116.658    -0.782     8.048  -106.282
   8     141.266   -24.608  -116.658    -0.782     8.048  -106.282
   9     158.742   -73.748   -84.994    91.773    20.952     3.183
  10     303.218  -183.674  -119.544   -96.427  -162.751    17.534
  11    -108.139    31.928    76.212   -59.746   -93.847    -0.214
  12      42.609   -58.772    16.163    51.554    19.335   138.979
  13    -108.139    31.928    76.212   -59.746   -93.847    -0.214
  14      42.609   -58.772    16.163    51.554    19.335   138.979
  15      35.550    70.867  -106.417   -26.478     7.894    22.058
  16      35.550    70.867  -106.417   -26.478     7.894    22.058
  17      18.078   -22.628     4.550    80.628   -61.226    61.674
  18      39.651   -95.177    55.526   -94.095   -29.043   -52.984
```

At Cl3, atom 5 of the table, the tensor's principal values are -176.26, -214.68 and 390.94 V/Å². As 1 V/Å² is 10²⁰ V/m², Vzz = 39.094×10²¹ V/m², and η = |-17.626 − (-21.468)|/39.094 = 0.10. Its coupling is C_Q = eQVzz/h = 0.02418 × (-81.7) × (39.094) = -77.229 MHz.

| Site | Atoms | Vzz (10²¹ V/m²) | η |
| --- | --- | --- | --- |
| S1 | 2 | -27.521 ± 0.438 | 0.42 ± 0.02 |
| Cl1 | 2 | +37.405 ± 0.138 | 0.10 ± <0.01 |
| Cl2 | 2 | +20.375 ± 1.158 | 0.13 ± 0.03 |
| Cl3 | 2 | +39.094 ± 0.008 | 0.10 ± <0.01 |
| Cl4 | 2 | -20.053 ± 1.396 | 0.50 ± 0.01 |
| Cl5 | 2 | -17.728 ± 1.402 | 0.48 ± 0.01 |
| Cl6 | 2 | -18.472 ± 1.532 | 0.68 ± 0.03 |

| Site | Nucleus | C_Q (MHz) | Lines with no applied or hyperfine field (MHz) |
| --- | --- | --- | --- |
| S1 | ³³S | +46.2 ± 0.7 | 23.8 |
| Cl1 | ³⁵Cl | -73.9 ± 0.3 | 37.0 |
| Cl2 | ³⁵Cl | -40.3 ± 2.3 | 20.2 |
| Cl3 | ³⁵Cl | -77.2 ± <0.1 | 38.7 |
| Cl4 | ³⁵Cl | +39.6 ± 2.8 | 20.6 |
| Cl5 | ³⁵Cl | +35.0 ± 2.8 | 18.2 |
| Cl6 | ³⁵Cl | +36.5 ± 3.0 | 19.6 |

## PdS2Cl6, a competing phase

Within 0.02 Å its space group is P-1, and its cell of 9 atoms has these vectors in Å, which fix x, y and z: a₁ = (4.2266, 0.0198, -0.0138); a₂ = (-0.4111, 6.7868, -0.0159); a₃ = (-1.1725, -2.0874, 7.8090). Each atom's number in VASP's tables for this cell (a supercell has its own), its site and its fractional coordinates are:

```
  1 S1    0.31844 0.23783 0.21911
  2 S1    0.68156 0.76217 0.78089
  3 Cl1   0.74533 0.80457 0.55119
  4 Cl2   0.30701 0.14506 0.83941
  5 Cl2   0.69299 0.85494 0.16059
  6 Cl3   0.09068 0.49353 0.21559
  7 Cl3   0.90932 0.50647 0.78441
  8 Cl1   0.25467 0.19543 0.44881
  9 Pd1   0.00000 0.00000 0.00000
```

| Site | Atoms in the cell | Neighbours (within 1.2 times either atom's nearest, as they are or scaled by covalent radii, with no atom but hydrogen between; a cation among anions lists only those) |
| --- | --- | --- |
| S1 | 2 | 2 Cl at 2.02–2.04 Å; 1 Pd at 2.29 Å |
| Cl1 | 2 | 1 S at 2.02 Å |
| Cl2 | 2 | 1 Pd at 2.32 Å |
| Cl3 | 2 | 1 S at 2.04 Å |
| Pd1 | 1 | 2 S at 2.29 Å; 2 Cl at 2.32 Å |

The main run is in r²SCAN, on a 6×4×3 mesh of k-points. Its settings, its last cycles and its gradients are:

```
ENCUT = 600
LASPH = True
EDIFF = 1.8e-06
ISMEAR = 0
SIGMA = 0.03
METAGGA = R2SCAN
LEFG = True

       N       E                     dE             d eps       ncg     rms          rms(c)
DAV:   7    -0.773388742664E+02   -0.28444E-05   -0.27422E-05  5280   0.616E-02    0.171E-02
DAV:   8    -0.773388776801E+02   -0.34137E-05   -0.12671E-05  4272   0.270E-02    0.435E-03
DAV:   9    -0.773388767431E+02    0.93703E-06   -0.16424E-06  2280   0.100E-02
   1 F= -.77338877E+02 E0= -.77338877E+02  d E =-.803292E-69

Electric field gradients (V/A^2)
---------------------------------------------------------------------
 ion       V_xx      V_yy      V_zz      V_xy      V_xz      V_yz
---------------------------------------------------------------------
   1    -173.096    88.836    84.260  -151.806  -103.462  -113.626
   2    -173.096    88.836    84.260  -151.806  -103.462  -113.626
   3    -174.273  -103.786   278.059    34.075  -125.900  -194.982
   4       9.023     0.712    -9.735    67.035   -98.178   -91.230
   5       9.023     0.712    -9.735    67.035   -98.178   -91.230
   6     -52.811   237.757  -184.946  -259.661    -4.806   -20.196
   7     -52.811   237.757  -184.946  -259.661    -4.806   -20.196
   8    -174.273  -103.786   278.059    34.075  -125.900  -194.982
   9     -37.872   -14.972    52.844    51.623     8.826    23.833
```

For an error bar it is repeated in LAK, on a 6×4×3 mesh of k-points. Its settings, its last cycles and its gradients are:

```
ENCUT = 600
LASPH = True
EDIFF = 1.8e-06
ISMEAR = 0
SIGMA = 0.03
METAGGA = LAK
LEFG = True

       N       E                     dE             d eps       ncg     rms          rms(c)
DAV:   8     0.216803256504E+02    0.69034E-05   -0.70073E-05  5248   0.115E-01    0.987E-03
DAV:   9     0.216803300238E+02    0.43734E-05   -0.76566E-06  3496   0.185E-02    0.440E-03
DAV:  10     0.216803308140E+02    0.79013E-06   -0.11124E-06  2280   0.998E-03
   1 F= 0.21680331E+02 E0= 0.21680331E+02  d E =-.193604E-51

Electric field gradients (V/A^2)
---------------------------------------------------------------------
 ion       V_xx      V_yy      V_zz      V_xy      V_xz      V_yz
---------------------------------------------------------------------
   1    -176.207    92.010    84.198  -153.484  -103.175  -117.833
   2    -176.207    92.010    84.198  -153.484  -103.175  -117.833
   3    -172.934  -103.616   276.550    35.488  -126.658  -195.564
   4       7.985    -0.156    -7.829    65.123   -91.783   -84.559
   5       7.985    -0.156    -7.829    65.123   -91.783   -84.559
   6     -51.252   236.875  -185.623  -260.413    -3.951   -19.967
   7     -51.252   236.875  -185.623  -260.413    -3.951   -19.967
   8    -172.934  -103.616   276.550    35.488  -126.658  -195.564
   9     -40.159   -17.710    57.869    55.244     7.217    23.760
```

At Cl3, atom 6 of the table, the tensor's principal values are -177.78, -212.62 and 390.41 V/Å². As 1 V/Å² is 10²⁰ V/m², Vzz = 39.041×10²¹ V/m², and η = |-17.778 − (-21.262)|/39.041 = 0.09. Its coupling is C_Q = eQVzz/h = 0.02418 × (-81.7) × (39.041) = -77.125 MHz.

| Site | Atoms | Vzz (10²¹ V/m²) | η |
| --- | --- | --- | --- |
| S1 | 2 | -29.627 ± 0.388 | 0.39 ± 0.02 |
| Cl1 | 2 | +38.968 ± 0.020 | 0.10 ± <0.01 |
| Cl2 | 2 | +17.127 ± 1.000 | 0.27 ± 0.03 |
| Cl3 | 2 | +39.041 ± 0.041 | 0.09 ± <0.01 |

| Site | Nucleus | C_Q (MHz) | Lines with no applied or hyperfine field (MHz) |
| --- | --- | --- | --- |
| S1 | ³³S | +49.7 ± 0.7 | 25.5 |
| Cl1 | ³⁵Cl | -77.0 ± <0.1 | 38.6 |
| Cl2 | ³⁵Cl | -33.8 ± 2.0 | 17.1 |
| Cl3 | ³⁵Cl | -77.1 ± 0.1 | 38.6 |

## PdCl2, a competing phase

Within 0.02 Å its space group is P21/c, and its cell of 6 atoms has these vectors in Å, which fix x, y and z: a₁ = (0.0000, -3.8362, 0.0000); a₂ = (-5.5138, 0.0000, 0.0072); a₃ = (1.9686, 0.0000, -6.1450). Each atom's number in VASP's tables for this cell (a supercell has its own), its site and its fractional coordinates are:

```
  1 Cl1   0.75811 0.24234 0.18519
  2 Cl1   0.25811 0.75766 0.31481
  3 Cl1   0.24189 0.75766 0.81481
  4 Cl1   0.74189 0.24234 0.68519
  5 Pd1   0.00000 0.50000 0.00000
  6 Pd1   0.50000 0.50000 0.50000
```

| Site | Atoms in the cell | Neighbours (within 1.2 times either atom's nearest, as they are or scaled by covalent radii, with no atom but hydrogen between; a cation among anions lists only those) |
| --- | --- | --- |
| Cl1 | 4 | 2 Pd at 2.31 Å |
| Pd1 | 2 | 4 Cl at 2.31 Å |

The main run is in r²SCAN, on a 6×5×4 mesh of k-points. Its settings, its last cycles and its gradients are:

```
ENCUT = 600
LASPH = True
EDIFF = 1.2e-06
ISMEAR = 0
SIGMA = 0.03
METAGGA = R2SCAN
LEFG = True

       N       E                     dE             d eps       ncg     rms          rms(c)
DAV:   7    -0.710833792836E+02    0.24309E-05   -0.20686E-05  5432   0.580E-02    0.772E-03
DAV:   8    -0.710833813770E+02   -0.20935E-05   -0.78680E-07  2816   0.164E-02    0.300E-03
DAV:   9    -0.710833810070E+02    0.37005E-06   -0.60463E-07  2800   0.131E-02
   1 F= -.71083381E+02 E0= -.71083381E+02  d E =-.109966E-33

Electric field gradients (V/A^2)
---------------------------------------------------------------------
 ion       V_xx      V_yy      V_zz      V_xy      V_xz      V_yz
---------------------------------------------------------------------
   1      40.790   -98.414    57.624    41.571   -10.051  -150.620
   2      40.790   -98.414    57.624   -41.571   -10.051   150.620
   3      40.790   -98.414    57.624    41.571   -10.051  -150.620
   4      40.790   -98.414    57.624   -41.571   -10.051   150.620
   5      23.325   -89.368    66.044    94.029   -19.045    34.106
   6      23.325   -89.368    66.044   -94.029   -19.045   -34.106
```

For an error bar it is repeated in LAK, on a 6×5×4 mesh of k-points. Its settings, its last cycles and its gradients are:

```
ENCUT = 600
LASPH = True
EDIFF = 1.2e-06
ISMEAR = 0
SIGMA = 0.03
METAGGA = LAK
LEFG = True

       N       E                     dE             d eps       ncg     rms          rms(c)
DAV:   9     0.496755391240E+02    0.43551E-05   -0.25937E-06  2872   0.182E-02    0.192E-03
DAV:  10     0.496755410227E+02    0.18988E-05   -0.93707E-07  2792   0.146E-02    0.916E-04
DAV:  11     0.496755407146E+02   -0.30817E-06   -0.45114E-07  2792   0.109E-02
   1 F= 0.49675541E+02 E0= 0.49675541E+02  d E =-.390436E-20

Electric field gradients (V/A^2)
---------------------------------------------------------------------
 ion       V_xx      V_yy      V_zz      V_xy      V_xz      V_yz
---------------------------------------------------------------------
   1      36.169   -90.015    53.846    38.820   -10.271  -141.078
   2      36.169   -90.015    53.846   -38.820   -10.271   141.078
   3      36.169   -90.015    53.846    38.820   -10.271  -141.078
   4      36.169   -90.015    53.846   -38.820   -10.271   141.078
   5      19.920   -89.846    69.926   100.360   -21.796    36.026
   6      19.920   -89.846    69.926  -100.360   -21.796   -36.026
```

At Cl1, atom 1 of the table, the tensor's principal values are 36.74, 157.24 and -193.98 V/Å². As 1 V/Å² is 10²⁰ V/m², Vzz = -19.398×10²¹ V/m², and η = |3.674 − (15.724)|/19.398 = 0.62. Its coupling is C_Q = eQVzz/h = 0.02418 × (-81.7) × (-19.398) = 38.320 MHz.

| Site | Atoms | Vzz (10²¹ V/m²) | η |
| --- | --- | --- | --- |
| Cl1 | 4 | -19.398 ± 1.393 | 0.62 ± 0.02 |

| Site | Nucleus | C_Q (MHz) | Lines with no applied or hyperfine field (MHz) |
| --- | --- | --- | --- |
| Cl1 | ³⁵Cl | +38.3 ± 2.8 | 20.4 |

## Pictures

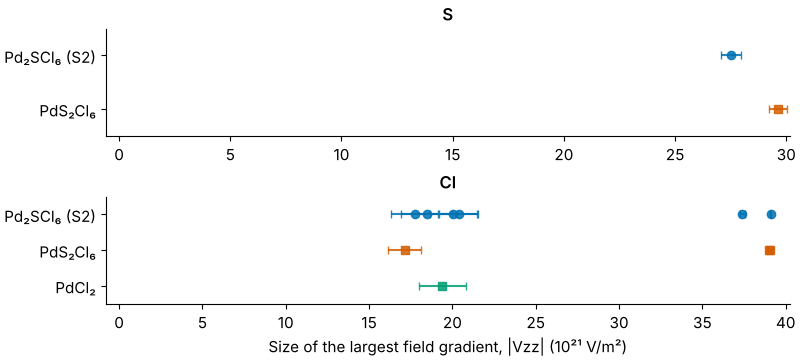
The size of the largest principal field gradient, |Vzz|, at each site of Pd2SCl6 (S2), as circles, and of its competing phases, as squares, in VASP's r²SCAN. A bar is the change to LAK. Each element has its own scale.

## Wall times

Each is the whole time from the start to the converged result. Like runs can differ several times over from one machine to another.

```
VASP, r²SCAN, field gradients, Pd2SCl6 (S2), 18 atoms, 600 eV, 3×4×3 k-points: 4.6 min on 16 virtual CPU cores (AMD EPYC)
VASP, LAK, field gradients, Pd2SCl6 (S2), 18 atoms, 600 eV, 3×4×3 k-points: 4.2 min on 16 virtual CPU cores (Intel(R) Xeon(R) Processor)
VASP, r²SCAN, field gradients, PdS2Cl6, 9 atoms, 600 eV, 6×4×3 k-points: 1.4 min on 16 virtual CPU cores (AMD EPYC)
VASP, LAK, field gradients, PdS2Cl6, 9 atoms, 600 eV, 6×4×3 k-points: 1.6 min on 16 virtual CPU cores (AMD EPYC)
VASP, r²SCAN, field gradients, PdCl2, 6 atoms, 600 eV, 6×5×4 k-points: 0.82 min on 16 virtual CPU cores (AMD EPYC)
VASP, LAK, field gradients, PdCl2, 6 atoms, 600 eV, 6×5×4 k-points: 0.97 min on 16 virtual CPU cores (AMD EPYC)
```

Further known sources of error: the PAW files or their frozen cores.
